# The search for the structures of RbMg2Tl4HgI10

The nominal charges in RbMg2Tl4HgI10 are Rb +1, Mg +2, Tl +1, Hg +1 and I -1. A search relaxed 37290 starts, in cells of up to 54 atoms, and found 3708 distinct states, numbered from the lowest. These energies come from a learned interatomic potential, not from DFT, and are for static structures at zero pressure. They are in meV per atom above the lowest state. A structure is given by its space group, its conventional cell in Å and degrees, and one atom of each site, with its Wyckoff position and fractional coordinates. Wave vectors and meshes refer to the primitive cell that was calculated, which isn't always the one printed. An atom's neighbours are those within 1.2 times the distance of its nearest, with each distance scaled by the two atoms' covalent radii, and any within the sum of those radii.

## The course of the search

Of the states, 23 lie within 5 meV/atom of the lowest, 166 within 10, 850 within 25, 2324 within 50 and 3687 within 100. After the first search, 3 more lineages each began from starts of their own, and then all were merged. Before the merger the first search ended at +4.2 meV/atom, and the others at 0.0, +23.8 and +12.2. No start reached the lowest state directly: it came from changing or reordering another, so a lower state may well exist. Within 50 meV/atom of it, starts reached 2298 states, 1646 of them only once and 200 twice. By the Chao1 estimate about 6735 more in that range were missed.

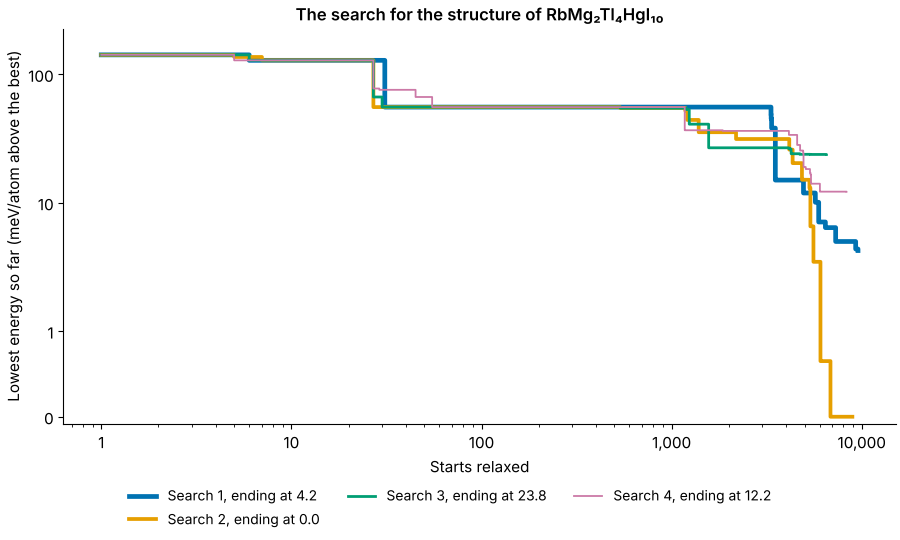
The lowest energy against the number of starts in 4 independent searches, which ended at 4.2, 0.0, 23.8 and 12.2 meV/atom above the lowest state. The first search's last step came from reordering its atoms. They were then merged, and 3,960 more starts, not shown, found nothing lower. The energy axis is linear up to 1 meV/atom and logarithmic above.

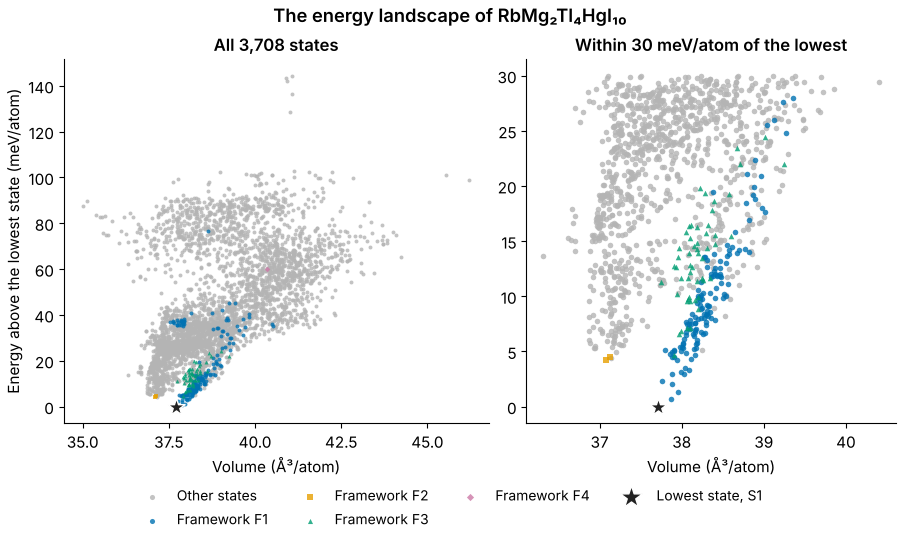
The energy and volume of the 3,708 states that the search relaxed fully, of which 1,255 lie within 30 meV/atom of the lowest. The lowest, S1, has space group P1 and 37.71 Å³/atom. Only the lower starts were followed to the end, so high states are under-counted. A framework's colour marks any state that loosely matches its geometry, in a cell of any size.

## The low-lying structures

S1, with 36 atoms in the cell that was calculated:
P1; a 10.458, b 10.477, c 12.774, α 90.0, β 90.0, γ 75.9
Rb 0.264 0.782 0.511
Rb 0.765 0.283 0.513
Mg 0.014 0.025 0.774
Mg 0.014 0.027 0.253
Mg 0.515 0.539 0.774
Mg 0.516 0.538 0.253
Tl 0.409 0.138 0.275
Tl 0.622 0.926 0.755
Tl 0.120 0.427 0.275
Tl 0.907 0.638 0.755
Tl 0.264 0.782 0.015
Tl 0.265 0.282 0.613
Tl 0.265 0.282 0.900
Tl 0.764 0.782 0.390
Hg 0.689 0.201 0.015
Hg 0.841 0.362 0.015
I 0.918 0.909 0.933
I 0.453 0.803 0.254
I 0.569 0.272 0.757
I 0.115 0.133 0.420
I 0.019 0.535 0.513
I 0.009 0.521 0.012
I 0.510 0.030 0.513
I 0.521 0.043 0.013
I 0.749 0.091 0.269
I 0.282 0.971 0.773
I 0.780 0.474 0.269
I 0.247 0.593 0.773
I 0.075 0.761 0.254
I 0.617 0.637 0.604
I 0.394 0.442 0.095
I 0.960 0.292 0.757
I 0.612 0.655 0.933
I 0.414 0.432 0.420
I 0.136 0.122 0.095
I 0.912 0.928 0.604
Rb has 10 I at 3.73–4.20 Å; Mg has 4 I at 2.68–2.74 Å; Tl has 8 or 10 I at 3.33–4.28 Å; Hg has 1 I at 2.70 Å.
Volume 37.71 Å³/atom. Energy 0.0 meV/atom.
By those neighbours, the Rb polyhedra share corners and edges with one another and form sheets; no two Mg share an anion; the Tl polyhedra share corners and faces with one another and form a three-dimensional network; no two Hg share an anion. All the bonds between cations and anions together form a three-dimensional network.

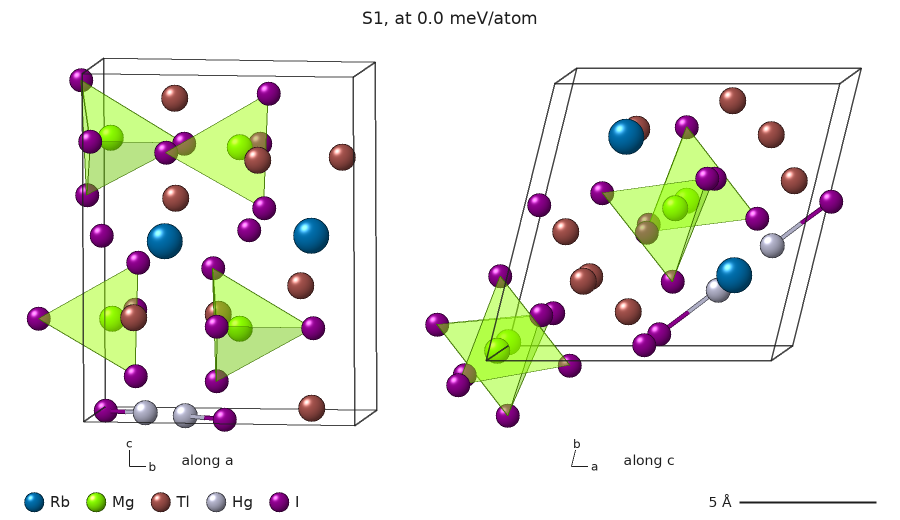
S1, at 0.0 meV/atom, seen along a (left) and along c (right), with its conventional cell outlined. Polyhedra are drawn round Mg, and the bonds of Rb and Tl are left out.

S2, with 36 atoms in the cell that was calculated:
P1; a 10.441, b 10.478, c 12.821, α 90.1, β 90.1, γ 103.6
Rb 0.251 0.236 0.489
Rb 0.253 0.233 0.986
Mg 0.993 0.984 0.231
Mg 0.996 0.986 0.743
Mg 0.507 0.483 0.231
Mg 0.508 0.486 0.743
Tl 0.391 0.882 0.724
Tl 0.606 0.094 0.247
Tl 0.106 0.589 0.723
Tl 0.895 0.379 0.249
Tl 0.720 0.769 0.492
Tl 0.244 0.731 0.386
Tl 0.248 0.733 0.099
Tl 0.757 0.244 0.610
Hg 0.674 0.816 0.986
Hg 0.826 0.655 0.985
I 0.897 0.101 0.073
I 0.449 0.221 0.740
I 0.555 0.749 0.243
I 0.096 0.879 0.576
I 0.015 0.475 0.486
I 0.993 0.494 0.986
I 0.500 0.983 0.487
I 0.503 0.974 0.989
I 0.731 0.932 0.732
I 0.262 0.040 0.235
I 0.772 0.558 0.721
I 0.238 0.427 0.229
I 0.062 0.251 0.743
I 0.608 0.384 0.400
I 0.385 0.581 0.901
I 0.939 0.719 0.248
I 0.604 0.368 0.072
I 0.403 0.592 0.578
I 0.115 0.887 0.901
I 0.893 0.087 0.399
Rb has 10 I at 3.73–4.28 Å; Mg has 4 I at 2.68–2.74 Å; Tl has 8 or 9 I at 3.32–4.09 Å; Hg has 1 I at 2.70–2.71 Å.
Volume 37.87 Å³/atom. Energy +0.6 meV/atom.
By those neighbours, the Rb polyhedra share edges with one another and form chains; no two Mg share an anion; the Tl polyhedra share corners, edges and faces with one another and form a three-dimensional network; no two Hg share an anion. All the bonds between cations and anions together form a three-dimensional network.

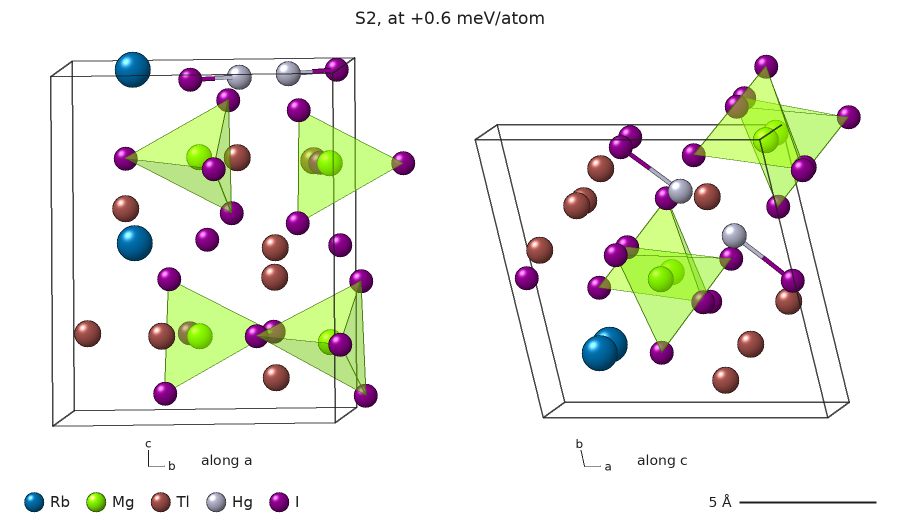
S2, at +0.6 meV/atom, seen along a (left) and along c (right), with its conventional cell outlined. Polyhedra are drawn round Mg, and the bonds of Rb and Tl are left out.

S3, with 36 atoms in the cell that was calculated:
P1; a 10.457, b 10.469, c 12.840, α 90.0, β 90.0, γ 103.6
Rb 0.751 0.767 0.001
Rb 0.256 0.262 0.503
Mg 0.003 0.009 0.247
Mg 0.002 0.010 0.757
Mg 0.502 0.524 0.247
Mg 0.502 0.522 0.758
Tl 0.607 0.119 0.738
Tl 0.397 0.910 0.265
Tl 0.898 0.406 0.740
Tl 0.113 0.621 0.261
Tl 0.789 0.730 0.508
Tl 0.747 0.257 0.401
Tl 0.752 0.264 0.114
Tl 0.260 0.769 0.625
Hg 0.328 0.184 0.000
Hg 0.177 0.346 0.001
I 0.104 0.907 0.414
I 0.569 0.786 0.747
I 0.448 0.257 0.255
I 0.898 0.112 0.591
I 0.996 0.518 0.502
I 0.008 0.505 0.003
I 0.735 0.957 0.250
I 0.103 0.897 0.088
I 0.267 0.074 0.749
I 0.498 0.024 0.002
I 0.238 0.458 0.745
I 0.771 0.574 0.248
I 0.947 0.744 0.755
I 0.402 0.623 0.415
I 0.619 0.420 0.915
I 0.058 0.276 0.259
I 0.401 0.634 0.087
I 0.608 0.416 0.593
I 0.886 0.111 0.915
I 0.497 0.023 0.502
Rb has 10 I at 3.72–4.26 Å; Mg has 4 I at 2.68–2.74 Å; Tl has 8 I at 3.31–4.12 Å (uncounted ones from 4.19); Hg has 1 I at 2.70 Å.
Volume 37.96 Å³/atom. Energy +1.3 meV/atom.
By those neighbours, no two Rb share an anion; no two Mg share an anion; the Tl polyhedra share corners, edges and faces with one another and form a three-dimensional network; no two Hg share an anion. All the bonds between cations and anions together form a three-dimensional network.

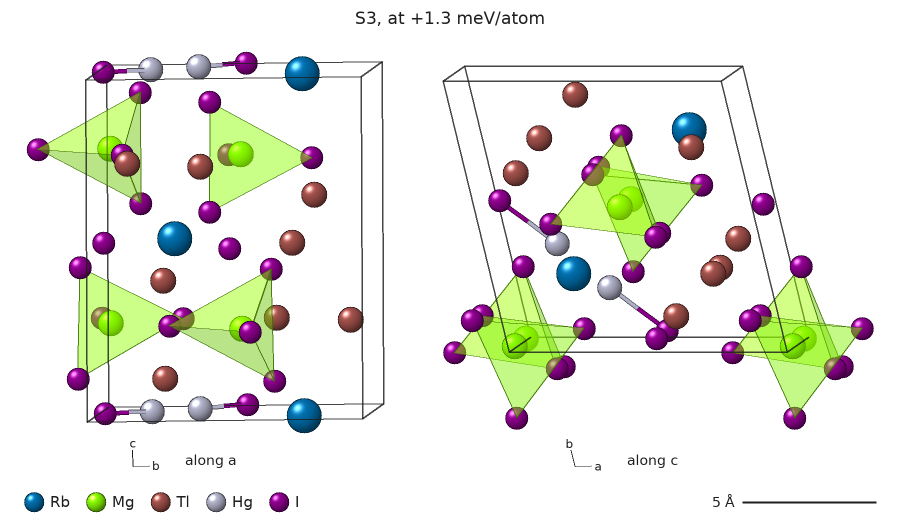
S3, at +1.3 meV/atom, seen along a (left) and along c (right), with its conventional cell outlined. Polyhedra are drawn round Mg, and the bonds of Rb and Tl are left out.

S4, with 36 atoms in the cell that was calculated:
P1; a 10.434, b 10.436, c 12.940, α 90.3, β 90.1, γ 104.6
Rb 0.244 0.248 0.501
Rb 0.735 0.756 0.500
Mg 0.990 0.003 0.755
Mg 0.992 0.005 0.238
Mg 0.488 0.495 0.756
Mg 0.487 0.496 0.238
Tl 0.883 0.396 0.263
Tl 0.116 0.628 0.736
Tl 0.597 0.105 0.265
Tl 0.241 0.752 0.109
Tl 0.244 0.245 0.989
Tl 0.728 0.240 0.600
Tl 0.737 0.247 0.883
Tl 0.239 0.749 0.401
Hg 0.817 0.675 0.993
Hg 0.659 0.828 0.992
I 0.086 0.900 0.588
I 0.219 0.438 0.236
I 0.756 0.557 0.743
I 0.892 0.106 0.404
I 0.488 0.005 0.492
I 0.496 0.991 0.998
I 0.053 0.273 0.760
I 0.104 0.905 0.914
I 0.933 0.738 0.253
I 0.980 0.510 0.999
I 0.545 0.764 0.250
I 0.431 0.227 0.756
I 0.260 0.062 0.235
I 0.389 0.600 0.591
I 0.585 0.379 0.082
I 0.722 0.947 0.744
I 0.369 0.584 0.918
I 0.593 0.403 0.405
I 0.898 0.123 0.080
I 0.994 0.497 0.499
Rb has 10 I at 3.75–4.28 Å; Mg has 4 I at 2.69–2.72 Å; Tl has 7 to 9 I at 3.24–4.18 Å (uncounted ones from 3.92); Hg has 1 I at 2.69–2.71 Å.
Volume 37.88 Å³/atom. Energy +2.1 meV/atom.
By those neighbours, the Rb polyhedra share corners and edges with one another and form sheets; no two Mg share an anion; the Tl polyhedra share corners, edges and faces with one another and form a three-dimensional network; no two Hg share an anion. All the bonds between cations and anions together form a three-dimensional network.

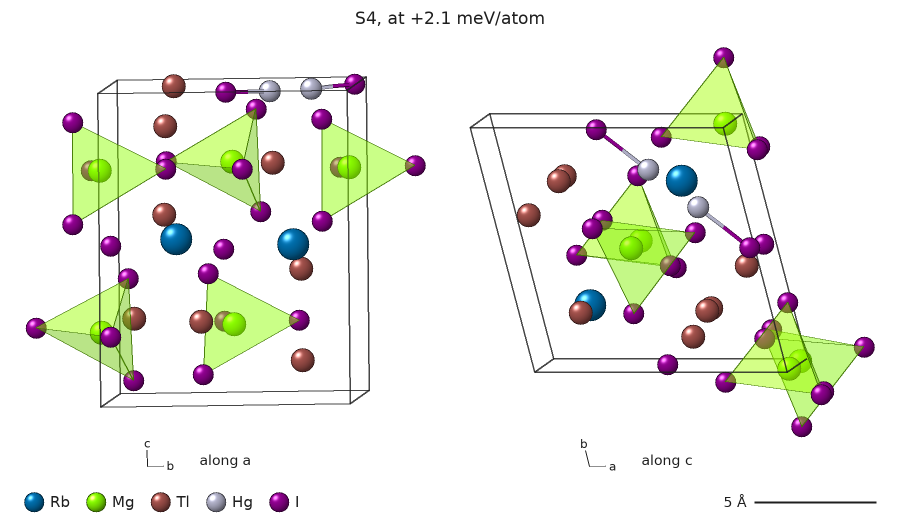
S4, at +2.1 meV/atom, seen along a (left) and along c (right), with its conventional cell outlined. Polyhedra are drawn round Mg, and the bonds of Rb and Tl are left out.

S5, with 36 atoms in the cell that was calculated:
P1; a 10.484, b 10.521, c 12.727, α 90.1, β 90.0, γ 104.4
Rb 0.246 0.239 0.506
Rb 0.749 0.242 0.629
Mg 0.993 0.988 0.243
Mg 0.995 0.989 0.762
Mg 0.500 0.481 0.242
Mg 0.502 0.486 0.764
Tl 0.387 0.883 0.742
Tl 0.603 0.095 0.259
Tl 0.102 0.591 0.740
Tl 0.891 0.382 0.263
Tl 0.249 0.235 0.003
Tl 0.719 0.766 0.507
Tl 0.242 0.734 0.401
Tl 0.244 0.735 0.116
Hg 0.671 0.817 0.004
Hg 0.822 0.657 0.003
I 0.891 0.087 0.413
I 0.437 0.220 0.764
I 0.551 0.748 0.260
I 0.093 0.883 0.594
I 0.015 0.478 0.501
I 0.987 0.498 0.003
I 0.262 0.045 0.246
I 0.900 0.107 0.084
I 0.730 0.928 0.750
I 0.502 0.974 0.004
I 0.766 0.562 0.740
I 0.231 0.424 0.240
I 0.063 0.255 0.767
I 0.601 0.387 0.413
I 0.376 0.577 0.922
I 0.936 0.723 0.266
I 0.593 0.364 0.083
I 0.400 0.592 0.596
I 0.116 0.895 0.921
I 0.494 0.982 0.502
Rb has 8 or 10 I at 3.60–4.18 Å; Mg has 4 I at 2.69–2.74 Å; Tl has 8 or 9 I at 3.31–4.28 Å (uncounted ones from 4.35); Hg has 1 I at 2.70 Å.
Volume 37.76 Å³/atom. Energy +2.3 meV/atom.
By those neighbours, the Rb polyhedra share faces with one another and form chains; no two Mg share an anion; the Tl polyhedra share corners, edges and faces with one another and form a three-dimensional network; no two Hg share an anion. All the bonds between cations and anions together form a three-dimensional network.

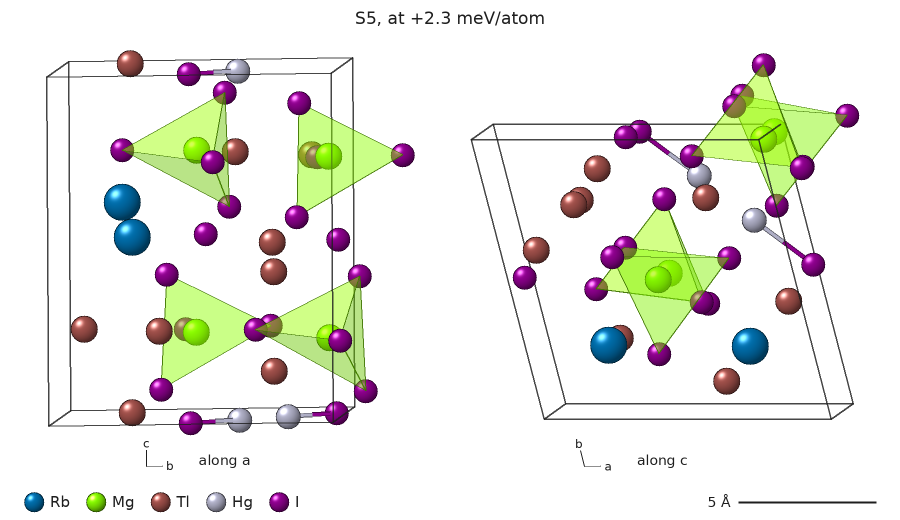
S5, at +2.3 meV/atom, seen along a (left) and along c (right), with its conventional cell outlined. Polyhedra are drawn round Mg, and the bonds of Rb and Tl are left out.

S6, with 36 atoms in the cell that was calculated:
P1; a 10.414, b 10.430, c 12.992, α 90.3, β 90.1, γ 104.1
Rb 0.261 0.230 0.493
Rb 0.264 0.226 0.985
Mg 0.005 0.980 0.232
Mg 0.004 0.979 0.741
Mg 0.513 0.483 0.234
Mg 0.513 0.482 0.744
Tl 0.756 0.230 0.874
Tl 0.614 0.091 0.257
Tl 0.135 0.609 0.723
Tl 0.905 0.377 0.257
Tl 0.719 0.773 0.496
Tl 0.254 0.730 0.392
Tl 0.258 0.732 0.099
Tl 0.756 0.233 0.592
Hg 0.677 0.809 0.984
Hg 0.838 0.656 0.983
I 0.913 0.100 0.075
I 0.457 0.215 0.741
I 0.565 0.750 0.242
I 0.093 0.874 0.573
I 0.022 0.470 0.489
I 0.001 0.490 0.988
I 0.510 0.983 0.486
I 0.515 0.975 0.991
I 0.736 0.929 0.736
I 0.274 0.039 0.234
I 0.781 0.544 0.731
I 0.244 0.424 0.229
I 0.066 0.248 0.746
I 0.617 0.387 0.400
I 0.394 0.574 0.905
I 0.949 0.714 0.245
I 0.611 0.366 0.077
I 0.411 0.586 0.580
I 0.119 0.880 0.900
I 0.905 0.085 0.396
Rb has 10 I at 3.71–4.32 Å; Mg has 4 I at 2.69–2.73 Å; Tl has 8 I at 3.27–4.09 Å (uncounted ones from 4.19); Hg has 1 I at 2.70–2.71 Å.
Volume 38.03 Å³/atom. Energy +2.9 meV/atom.
By those neighbours, the Rb polyhedra share edges with one another and form chains; no two Mg share an anion; the Tl polyhedra share corners, edges and faces with one another and form a three-dimensional network; no two Hg share an anion. All the bonds between cations and anions together form a three-dimensional network.

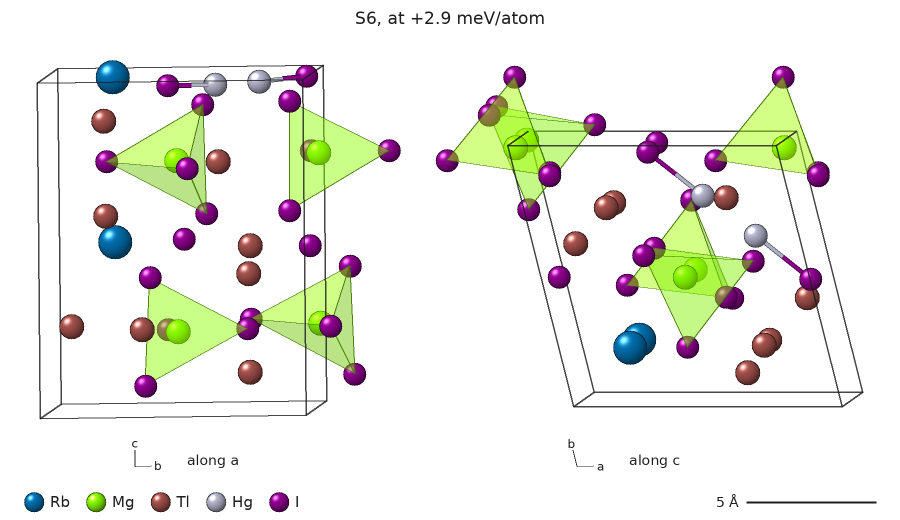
S6, at +2.9 meV/atom, seen along a (left) and along c (right), with its conventional cell outlined. Polyhedra are drawn round Mg, and the bonds of Rb and Tl are left out.

S7, with 36 atoms in the cell that was calculated:
P1; a 10.499, b 10.512, c 12.752, α 90.1, β 90.0, γ 104.3
Rb 0.255 0.267 0.505
Rb 0.254 0.771 0.630
Mg 0.997 0.012 0.244
Mg 0.996 0.012 0.763
Mg 0.504 0.533 0.245
Mg 0.503 0.529 0.765
Tl 0.604 0.124 0.741
Tl 0.394 0.916 0.263
Tl 0.896 0.409 0.745
Tl 0.112 0.625 0.260
Tl 0.786 0.734 0.511
Tl 0.748 0.772 0.005
Tl 0.745 0.263 0.402
Tl 0.750 0.270 0.117
Hg 0.326 0.190 0.004
Hg 0.176 0.350 0.005
I 0.099 0.912 0.413
I 0.572 0.793 0.761
I 0.448 0.266 0.258
I 0.894 0.115 0.595
I 0.990 0.522 0.503
I 0.009 0.508 0.005
I 0.730 0.959 0.246
I 0.095 0.898 0.085
I 0.261 0.082 0.753
I 0.493 0.032 0.005
I 0.238 0.458 0.749
I 0.772 0.585 0.245
I 0.937 0.747 0.764
I 0.404 0.629 0.414
I 0.623 0.431 0.923
I 0.056 0.278 0.262
I 0.406 0.645 0.084
I 0.606 0.423 0.598
I 0.879 0.111 0.922
I 0.498 0.031 0.502
Rb has 8 or 10 I at 3.59–4.31 Å; Mg has 4 I at 2.69–2.74 Å; Tl has 8 or 10 I at 3.30–4.35 Å (uncounted ones from 4.25); Hg has 1 I at 2.70 Å.
Volume 37.88 Å³/atom. Energy +3.0 meV/atom.
By those neighbours, the Rb polyhedra share faces with one another and form chains; no two Mg share an anion; the Tl polyhedra share corners, edges and faces with one another and form a three-dimensional network; no two Hg share an anion. All the bonds between cations and anions together form a three-dimensional network.

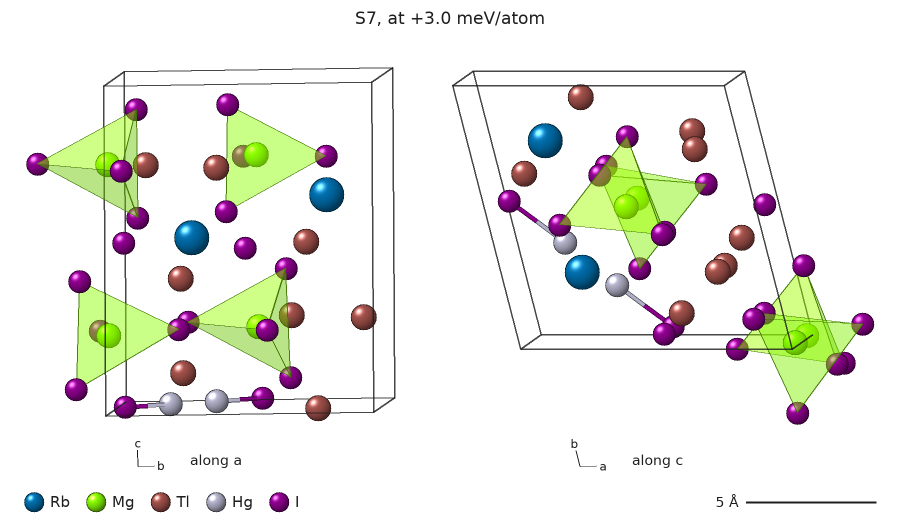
S7, at +3.0 meV/atom, seen along a (left) and along c (right), with its conventional cell outlined. Polyhedra are drawn round Mg, and the bonds of Rb and Tl are left out.

S8, with 36 atoms in the cell that was calculated:
P2; a 10.469, b 12.825, c 10.487, α 90.0, β 103.8, γ 90.0
Rb 1d 0.500 0.515 0.500
Rb 1a 0.000 0.514 0.000
Mg 2e 0.745 0.772 0.750
Mg 2e 0.742 0.258 0.751
Tl 2e 0.355 0.286 0.856
Tl 2e 0.144 0.749 0.645
Tl 1d 0.500 0.013 0.500
Tl 1b 0.000 0.126 0.500
Tl 1c 0.500 0.882 0.000
Tl 1b 0.000 0.411 0.500
Hg 2e 0.079 0.013 0.924
I 2e 0.843 0.930 0.631
I 2e 0.311 0.251 0.517
I 2e 0.194 0.760 0.985
I 2e 0.644 0.425 0.853
I 2e 0.754 0.513 0.263
I 2e 0.758 0.015 0.242
I 2e 0.009 0.267 0.805
I 2e 0.479 0.778 0.685
I 2e 0.150 0.606 0.350
I 2e 0.371 0.095 0.155
Rb has 10 I at 3.78–4.20 Å; Mg has 4 I at 2.70–2.73 Å; Tl has 7 to 10 I at 3.26–4.25 Å (uncounted ones from 3.95); Hg has 1 I at 2.71 Å.
Volume 37.98 Å³/atom. Energy +3.1 meV/atom.
By those neighbours, the Rb polyhedra share corners and edges with one another and form sheets; no two Mg share an anion; the Tl polyhedra share corners, edges and faces with one another and form a three-dimensional network; no two Hg share an anion. All the bonds between cations and anions together form a three-dimensional network.

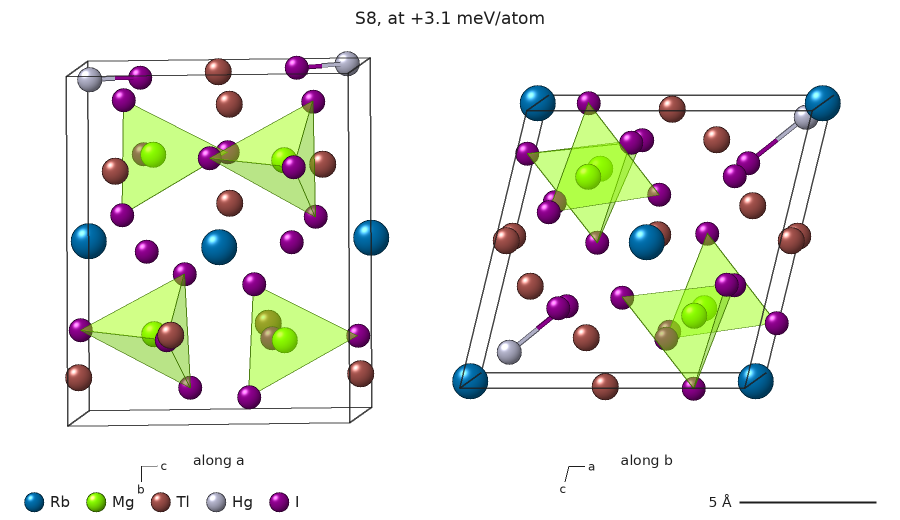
S8, at +3.1 meV/atom, seen along a (left) and along b (right), with its conventional cell outlined. Polyhedra are drawn round Mg, and the bonds of Rb and Tl are left out.

S9, with 36 atoms in the cell that was calculated:
P1; a 10.425, b 10.429, c 13.003, α 90.3, β 90.2, γ 104.1
Rb 0.237 0.250 0.997
Rb 0.734 0.755 0.504
Mg 0.985 0.007 0.755
Mg 0.989 0.010 0.247
Mg 0.482 0.498 0.754
Mg 0.482 0.500 0.246
Tl 0.881 0.401 0.270
Tl 0.113 0.630 0.736
Tl 0.596 0.108 0.269
Tl 0.236 0.754 0.112
Tl 0.278 0.212 0.511
Tl 0.738 0.253 0.604
Tl 0.733 0.250 0.887
Tl 0.234 0.748 0.404
Hg 0.814 0.678 0.996
Hg 0.654 0.831 0.995
I 0.087 0.905 0.591
I 0.215 0.445 0.244
I 0.750 0.560 0.749
I 0.891 0.113 0.412
I 0.484 0.008 0.498
I 0.492 0.997 0.004
I 0.045 0.276 0.755
I 0.095 0.904 0.914
I 0.930 0.743 0.253
I 0.977 0.512 0.001
I 0.541 0.767 0.255
I 0.430 0.230 0.755
I 0.257 0.064 0.246
I 0.378 0.590 0.587
I 0.585 0.387 0.089
I 0.717 0.951 0.748
I 0.370 0.597 0.915
I 0.588 0.400 0.410
I 0.890 0.123 0.089
I 0.978 0.512 0.502
Rb has 10 I at 3.70–4.29 Å; Mg has 4 I at 2.70–2.72 Å; Tl has 6 or 8 I at 3.28–3.95 Å; Hg has 1 I at 2.70–2.71 Å.
Volume 38.09 Å³/atom. Energy +3.3 meV/atom.
By those neighbours, no two Rb share an anion; no two Mg share an anion; the Tl polyhedra share corners and faces with one another and form a three-dimensional network; no two Hg share an anion. All the bonds between cations and anions together form a three-dimensional network.

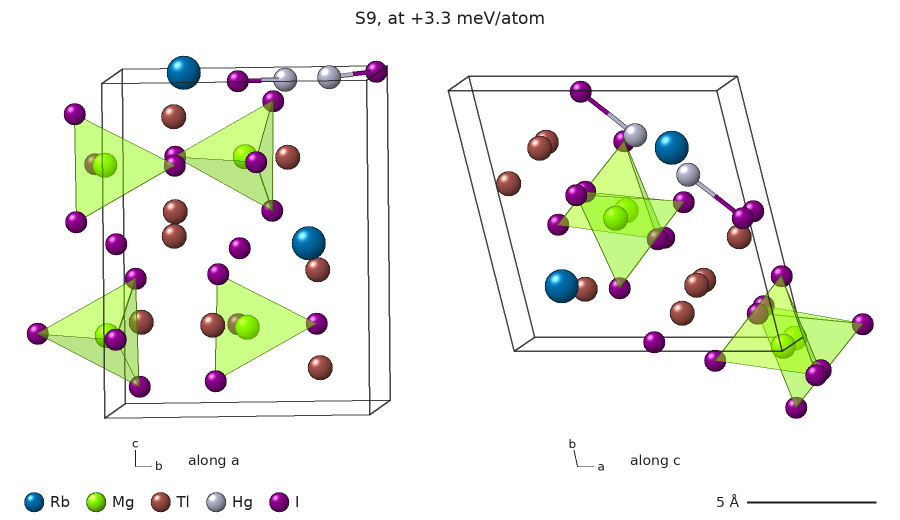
S9, at +3.3 meV/atom, seen along a (left) and along c (right), with its conventional cell outlined. Polyhedra are drawn round Mg, and the bonds of Rb and Tl are left out.

S10, with 36 atoms in the cell that was calculated:
P1; a 10.486, b 10.517, c 12.794, α 90.0, β 90.0, γ 76.1
Rb 0.250 0.767 0.997
Rb 0.747 0.762 0.371
Mg 0.996 0.013 0.751
Mg 0.999 0.012 0.243
Mg 0.500 0.522 0.753
Mg 0.502 0.518 0.240
Tl 0.391 0.118 0.259
Tl 0.603 0.908 0.737
Tl 0.102 0.406 0.259
Tl 0.888 0.620 0.738
Tl 0.216 0.730 0.491
Tl 0.716 0.234 0.493
Tl 0.247 0.263 0.600
Tl 0.246 0.265 0.884
Hg 0.672 0.184 0.997
Hg 0.823 0.345 0.998
I 0.896 0.911 0.584
I 0.432 0.782 0.248
I 0.552 0.256 0.743
I 0.101 0.116 0.409
I 0.013 0.522 0.498
I 0.990 0.505 0.997
I 0.264 0.959 0.748
I 0.898 0.899 0.910
I 0.734 0.075 0.249
I 0.504 0.026 0.996
I 0.765 0.443 0.259
I 0.232 0.575 0.753
I 0.060 0.746 0.241
I 0.599 0.621 0.585
I 0.381 0.419 0.083
I 0.939 0.279 0.735
I 0.599 0.633 0.913
I 0.397 0.413 0.407
I 0.114 0.112 0.083
I 0.503 0.028 0.498
Rb has 8 or 10 I at 3.61–4.32 Å; Mg has 4 I at 2.69–2.75 Å; Tl has 6 to 9 I at 3.33–4.14 Å (uncounted ones from 4.08); Hg has 1 I at 2.70–2.71 Å.
Volume 38.04 Å³/atom. Energy +3.5 meV/atom.
By those neighbours, the Rb polyhedra share corners with one another and form chains; no two Mg share an anion; the Tl polyhedra share corners, edges and faces with one another and form a three-dimensional network; no two Hg share an anion. All the bonds between cations and anions together form a three-dimensional network.

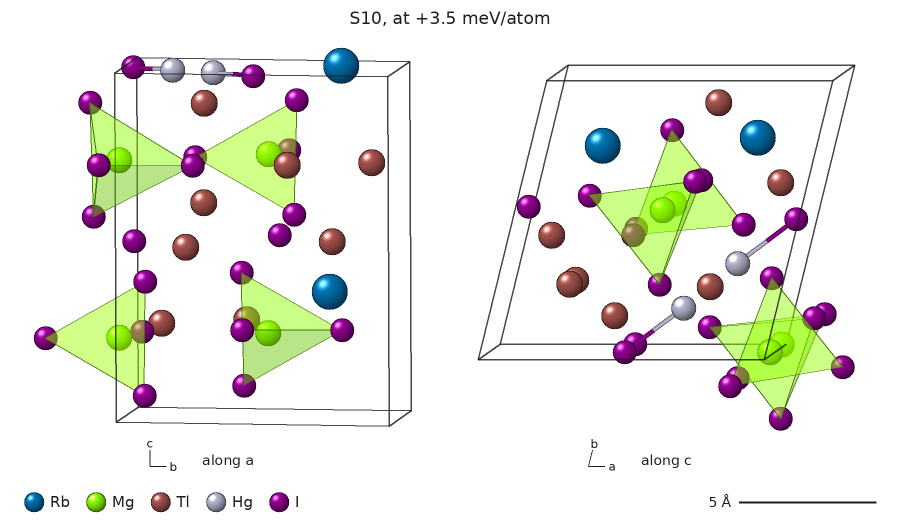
S10, at +3.5 meV/atom, seen along a (left) and along c (right), with its conventional cell outlined. Polyhedra are drawn round Mg, and the bonds of Rb and Tl are left out.

S11, with 36 atoms in the cell that was calculated:
P1; a 4.447, b 13.632, c 22.087, α 94.4, β 90.2, γ 90.3
Rb 0.992 0.900 0.600
Rb 0.991 0.530 0.693
Mg 0.494 0.723 0.863
Mg 0.502 0.194 0.657
Mg 0.505 0.287 0.156
Mg 0.499 0.808 0.354
Tl 0.000 0.892 0.031
Tl 0.999 0.132 0.986
Tl 0.000 0.107 0.421
Tl 0.008 0.474 0.315
Tl 0.000 0.965 0.200
Tl 0.999 0.606 0.113
Tl 0.998 0.047 0.824
Tl 0.998 0.419 0.915
Hg 0.823 0.427 0.480
Hg 0.179 0.569 0.517
I 0.500 0.309 0.399
I 0.500 0.791 0.121
I 0.482 0.689 0.603
I 0.498 0.231 0.893
I 0.997 0.742 0.273
I 0.502 0.004 0.315
I 0.503 0.489 0.201
I 0.008 0.239 0.235
I 0.004 0.258 0.728
I 0.496 0.007 0.712
I 0.494 0.520 0.819
I 0.992 0.771 0.783
I 0.004 0.864 0.440
I 0.507 0.619 0.403
I 0.501 0.091 0.101
I 0.001 0.342 0.068
I 0.503 0.088 0.544
I 0.494 0.376 0.598
I 0.497 0.923 0.916
I 0.996 0.676 0.952
Rb has 7 or 8 I at 3.54–3.85 Å; Mg has 5 or 6 I at 2.78–3.08 Å; Tl has 6 to 8 I at 3.27–3.86 Å; Hg has 2 I at 2.71–3.12 Å.
Volume 37.08 Å³/atom. Energy +4.2 meV/atom.
By those neighbours, the Rb polyhedra share corners, edges and faces with one another and form chains; the Mg polyhedra share corners and edges with one another and form chains; the Tl polyhedra share corners, edges and faces with one another and form sheets; no two Hg share an anion. All the bonds between cations and anions together form a three-dimensional network.

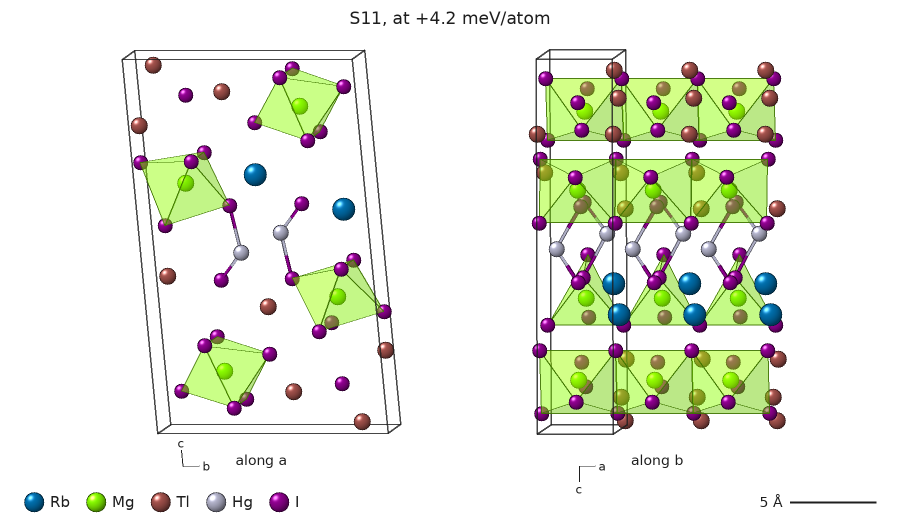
S11, at +4.2 meV/atom, seen along a (left) and along b (right), with its conventional cell outlined. Polyhedra are drawn round Mg, and the bonds of Rb and Tl are left out.

S12, with 36 atoms in the cell that was calculated:
P1; a 10.456, b 10.475, c 12.917, α 90.2, β 90.1, γ 105.1
Rb 0.116 0.642 0.749
Rb 0.233 0.257 0.507
Mg 0.982 0.008 0.759
Mg 0.982 0.007 0.243
Mg 0.486 0.502 0.761
Mg 0.483 0.502 0.247
Tl 0.877 0.402 0.271
Tl 0.588 0.112 0.270
Tl 0.233 0.756 0.118
Tl 0.240 0.252 0.997
Tl 0.698 0.798 0.510
Tl 0.731 0.257 0.605
Tl 0.728 0.252 0.889
Tl 0.228 0.756 0.409
Hg 0.810 0.681 0.002
Hg 0.653 0.834 0.001
I 0.068 0.908 0.587
I 0.215 0.442 0.238
I 0.753 0.566 0.745
I 0.879 0.110 0.407
I 0.486 0.005 0.501
I 0.489 0.995 0.004
I 0.045 0.277 0.768
I 0.096 0.915 0.921
I 0.923 0.741 0.262
I 0.972 0.517 0.005
I 0.538 0.769 0.258
I 0.425 0.234 0.761
I 0.251 0.065 0.244
I 0.391 0.605 0.594
I 0.579 0.384 0.089
I 0.713 0.953 0.751
I 0.370 0.589 0.926
I 0.589 0.406 0.412
I 0.891 0.129 0.086
I 0.996 0.492 0.501
Rb has 8 or 10 I at 3.61–4.19 Å; Mg has 4 I at 2.70–2.73 Å; Tl has 8 or 9 I at 3.27–4.21 Å; Hg has 1 I at 2.70–2.71 Å.
Volume 37.95 Å³/atom. Energy +4.3 meV/atom.
By those neighbours, the Rb polyhedra share corners and faces with one another and form chains; no two Mg share an anion; the Tl polyhedra share corners, edges and faces with one another and form a three-dimensional network; no two Hg share an anion. All the bonds between cations and anions together form a three-dimensional network.

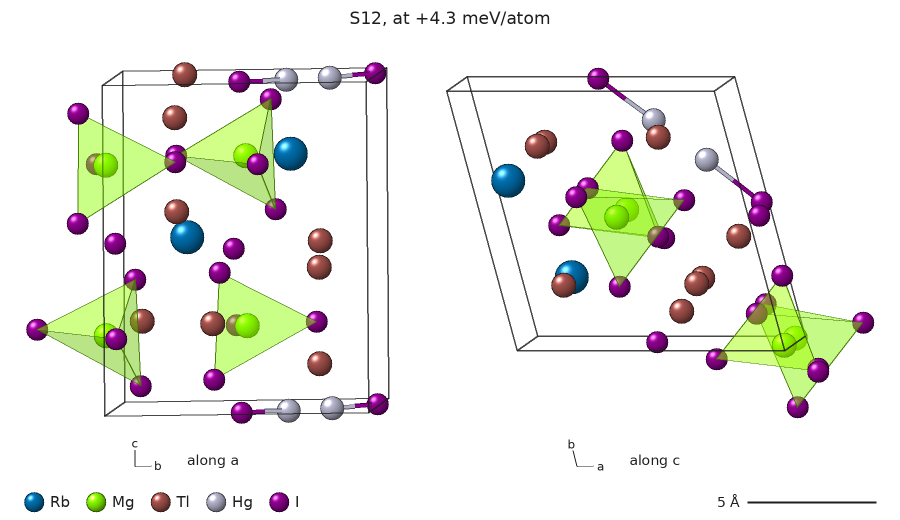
S12, at +4.3 meV/atom, seen along a (left) and along c (right), with its conventional cell outlined. Polyhedra are drawn round Mg, and the bonds of Rb and Tl are left out.

S13, with 36 atoms in the cell that was calculated:
P1; a 10.465, b 10.470, c 12.856, α 90.0, β 89.9, γ 76.9
Rb 0.753 0.241 0.500
Rb 0.750 0.237 0.001
Mg 0.009 0.991 0.752
Mg 0.005 0.990 0.248
Mg 0.495 0.486 0.752
Mg 0.496 0.488 0.246
Tl 0.612 0.884 0.266
Tl 0.397 0.100 0.730
Tl 0.897 0.594 0.269
Tl 0.108 0.385 0.726
Tl 0.290 0.783 0.500
Tl 0.762 0.730 0.604
Tl 0.753 0.740 0.889
Tl 0.249 0.245 0.134
Hg 0.329 0.819 0.001
Hg 0.175 0.659 0.003
I 0.104 0.105 0.915
I 0.559 0.223 0.246
I 0.446 0.753 0.749
I 0.904 0.885 0.413
I 0.982 0.484 0.501
I 0.008 0.497 0.000
I 0.509 0.979 0.503
I 0.496 0.983 0.001
I 0.270 0.935 0.254
I 0.741 0.046 0.756
I 0.232 0.551 0.257
I 0.763 0.433 0.761
I 0.941 0.255 0.242
I 0.395 0.385 0.586
I 0.616 0.588 0.088
I 0.061 0.726 0.744
I 0.400 0.373 0.916
I 0.598 0.594 0.411
I 0.888 0.890 0.088
I 0.111 0.094 0.587
Rb has 10 I at 3.71–4.24 Å; Mg has 4 I at 2.69–2.73 Å; Tl has 8 I at 3.24–4.09 Å; Hg has 1 I at 2.71 Å.
Volume 38.11 Å³/atom. Energy +4.3 meV/atom.
By those neighbours, the Rb polyhedra share edges with one another and form chains; no two Mg share an anion; the Tl polyhedra share corners, edges and faces with one another and form a three-dimensional network; no two Hg share an anion. All the bonds between cations and anions together form a three-dimensional network.

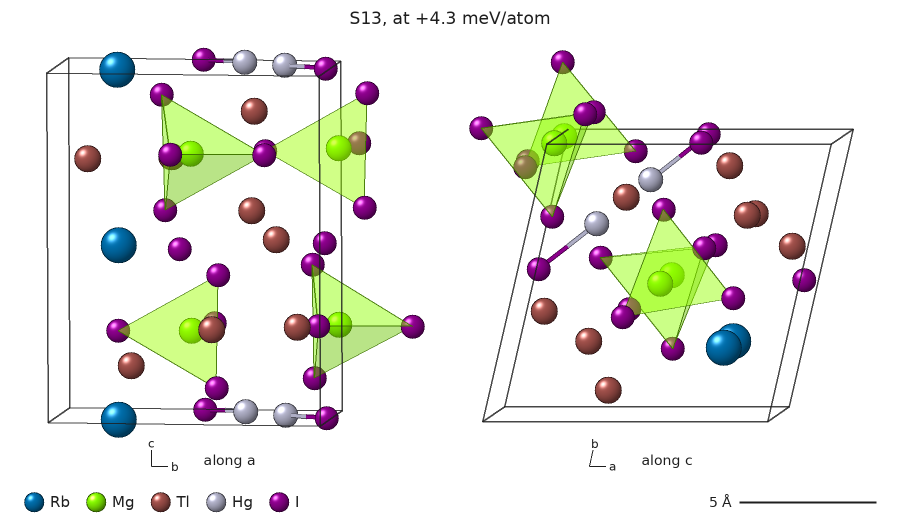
S13, at +4.3 meV/atom, seen along a (left) and along c (right), with its conventional cell outlined. Polyhedra are drawn round Mg, and the bonds of Rb and Tl are left out.

S14, with 36 atoms in the cell that was calculated:
P1; a 4.466, b 13.674, c 21.966, α 94.6, β 90.1, γ 90.2
Rb 0.001 0.120 0.419
Rb 0.996 0.904 0.600
Mg 0.491 0.719 0.858
Mg 0.500 0.199 0.661
Mg 0.502 0.284 0.156
Mg 0.495 0.806 0.355
Tl 0.996 0.886 0.028
Tl 0.997 0.127 0.986
Tl 0.999 0.484 0.315
Tl 0.998 0.958 0.196
Tl 0.996 0.601 0.111
Tl 0.990 0.527 0.696
Tl 0.997 0.048 0.825
Tl 0.997 0.414 0.911
Hg 0.817 0.440 0.484
Hg 0.175 0.576 0.528
I 0.503 0.322 0.401
I 0.496 0.785 0.117
I 0.494 0.694 0.611
I 0.497 0.229 0.894
I 0.993 0.736 0.272
I 0.499 0.996 0.310
I 0.497 0.486 0.199
I 0.004 0.238 0.235
I 0.001 0.263 0.732
I 0.496 0.010 0.713
I 0.494 0.516 0.813
I 0.989 0.765 0.778
I 0.998 0.863 0.439
I 0.494 0.620 0.406
I 0.498 0.088 0.100
I 0.998 0.337 0.066
I 0.501 0.095 0.547
I 0.495 0.383 0.604
I 0.495 0.917 0.912
I 0.994 0.671 0.947
Rb has 7 I at 3.53–3.71 Å; Mg has 5 or 6 I at 2.77–3.11 Å; Tl has 6 to 8 I at 3.25–3.93 Å; Hg has 2 I at 2.72–3.16 Å.
Volume 37.14 Å³/atom. Energy +4.4 meV/atom.
By those neighbours, the Rb polyhedra share corners and faces with one another and form chains; the Mg polyhedra share corners and edges with one another and form chains; the Tl polyhedra share corners, edges and faces with one another and form sheets; no two Hg share an anion. All the bonds between cations and anions together form a three-dimensional network.

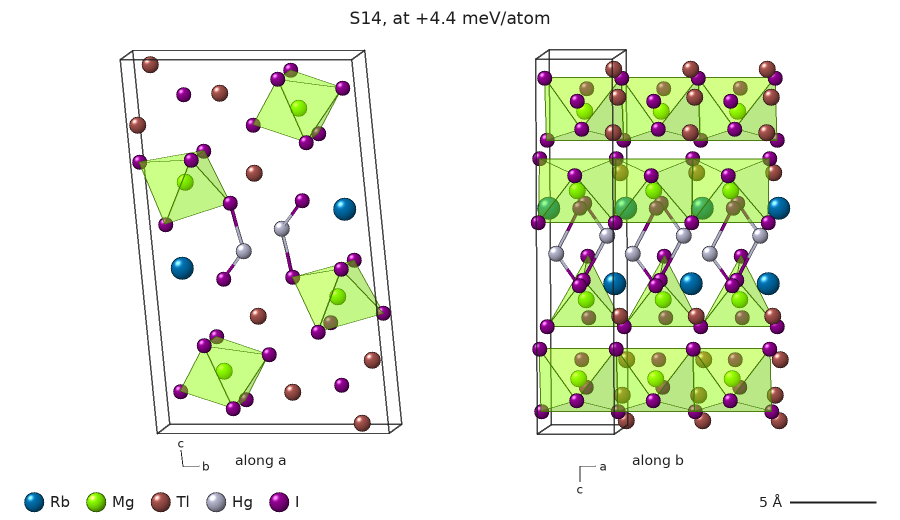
S14, at +4.4 meV/atom, seen along a (left) and along b (right), with its conventional cell outlined. Polyhedra are drawn round Mg, and the bonds of Rb and Tl are left out.

S15, with 36 atoms in the cell that was calculated:
P1; a 4.447, b 13.684, c 22.052, α 95.0, β 90.5, γ 90.4
Rb 0.995 0.898 0.601
Rb 0.985 0.536 0.690
Mg 0.496 0.724 0.863
Mg 0.506 0.191 0.660
Mg 0.514 0.292 0.156
Mg 0.507 0.815 0.353
Tl 0.006 0.895 0.031
Tl 0.004 0.135 0.986
Tl 0.017 0.112 0.424
Tl 0.022 0.461 0.321
Tl 0.009 0.969 0.200
Tl 0.007 0.611 0.121
Tl 0.001 0.049 0.826
Tl 0.002 0.422 0.913
Hg 0.811 0.428 0.491
Hg 0.188 0.574 0.506
I 0.521 0.308 0.401
I 0.507 0.794 0.120
I 0.483 0.690 0.600
I 0.502 0.234 0.893
I 0.004 0.748 0.272
I 0.514 0.009 0.315
I 0.514 0.489 0.208
I 0.018 0.239 0.234
I 0.008 0.260 0.729
I 0.497 0.006 0.714
I 0.494 0.522 0.817
I 0.993 0.772 0.784
I 0.016 0.868 0.439
I 0.525 0.624 0.400
I 0.509 0.095 0.101
I 0.010 0.347 0.069
I 0.518 0.087 0.546
I 0.474 0.373 0.599
I 0.501 0.925 0.916
I 0.999 0.678 0.952
Rb has 7 or 8 I at 3.55–3.95 Å; Mg has 5 or 6 I at 2.78–3.07 Å; Tl has 6 to 8 I at 3.30–3.91 Å; Hg has 2 I at 2.77–2.97 Å.
Volume 37.13 Å³/atom. Energy +4.5 meV/atom.
By those neighbours, the Rb polyhedra share corners, edges and faces with one another and form chains; the Mg polyhedra share corners and edges with one another and form chains; the Tl polyhedra share corners, edges and faces with one another and form sheets; no two Hg share an anion. All the bonds between cations and anions together form a three-dimensional network.

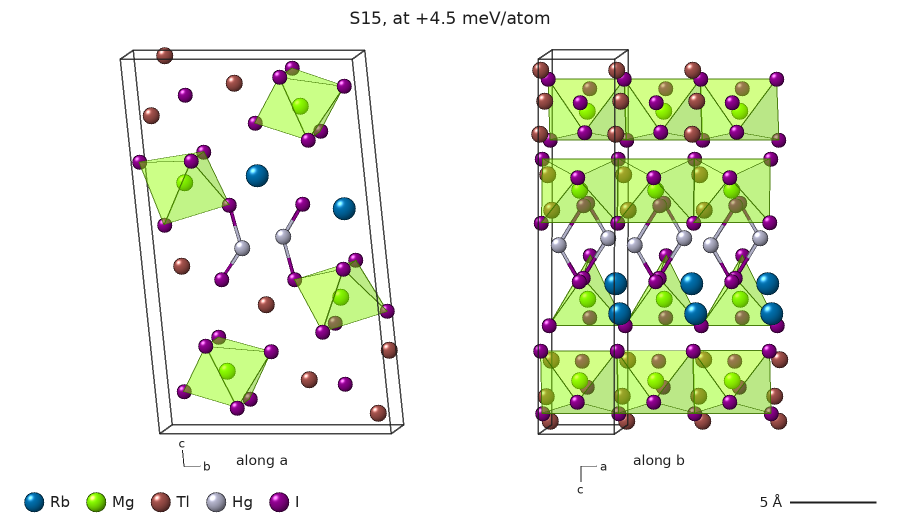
S15, at +4.5 meV/atom, seen along a (left) and along b (right), with its conventional cell outlined. Polyhedra are drawn round Mg, and the bonds of Rb and Tl are left out.

S16, with 36 atoms in the cell that was calculated:
P1; a 10.477, b 10.509, c 12.768, α 89.9, β 89.9, γ 75.9
Rb 0.376 0.094 0.763
Rb 0.736 0.232 0.510
Mg 0.992 0.986 0.772
Mg 0.990 0.986 0.255
Mg 0.484 0.477 0.772
Mg 0.483 0.481 0.254
Tl 0.600 0.876 0.276
Tl 0.884 0.588 0.272
Tl 0.086 0.386 0.746
Tl 0.735 0.232 0.017
Tl 0.269 0.766 0.508
Tl 0.741 0.733 0.612
Tl 0.743 0.728 0.900
Tl 0.233 0.241 0.388
Hg 0.315 0.812 0.017
Hg 0.163 0.653 0.015
I 0.085 0.102 0.932
I 0.543 0.216 0.255
I 0.437 0.742 0.757
I 0.894 0.877 0.422
I 0.972 0.473 0.511
I 0.999 0.492 0.013
I 0.491 0.980 0.509
I 0.487 0.966 0.017
I 0.255 0.930 0.269
I 0.726 0.038 0.770
I 0.220 0.554 0.279
I 0.753 0.418 0.776
I 0.924 0.251 0.252
I 0.379 0.387 0.601
I 0.612 0.570 0.097
I 0.051 0.720 0.751
I 0.392 0.365 0.935
I 0.586 0.587 0.421
I 0.871 0.889 0.096
I 0.091 0.087 0.601
Rb has 8 or 10 I at 3.56–4.11 Å; Mg has 4 I at 2.69–2.74 Å; Tl has 7 to 10 I at 3.27–4.33 Å (uncounted ones from 3.99); Hg has 1 I at 2.69–2.70 Å.
Volume 37.88 Å³/atom. Energy +4.5 meV/atom.

S17, with 36 atoms in the cell that was calculated:
P1; a 10.482, b 10.514, c 12.760, α 90.2, β 90.0, γ 104.0
Rb 0.379 0.904 0.252
Rb 0.739 0.766 0.505
Mg 0.994 0.005 0.243
Mg 0.999 0.011 0.761
Mg 0.488 0.516 0.242
Mg 0.491 0.518 0.760
Tl 0.600 0.120 0.737
Tl 0.884 0.409 0.743
Tl 0.089 0.611 0.266
Tl 0.745 0.761 0.998
Tl 0.213 0.294 0.507
Tl 0.734 0.255 0.402
Tl 0.741 0.263 0.114
Tl 0.249 0.772 0.626
Hg 0.317 0.184 0.996
Hg 0.165 0.343 0.000
I 0.091 0.905 0.414
I 0.557 0.782 0.764
I 0.434 0.252 0.263
I 0.897 0.119 0.594
I 0.991 0.508 0.503
I 0.997 0.501 0.003
I 0.728 0.952 0.238
I 0.089 0.890 0.082
I 0.261 0.085 0.735
I 0.486 0.027 0.995
I 0.226 0.460 0.747
I 0.756 0.573 0.244
I 0.938 0.746 0.759
I 0.383 0.612 0.412
I 0.614 0.423 0.918
I 0.047 0.271 0.258
I 0.395 0.629 0.080
I 0.590 0.411 0.592
I 0.873 0.103 0.919
I 0.508 0.002 0.505
Rb has 8 or 10 I at 3.55–4.22 Å; Mg has 4 I at 2.69–2.74 Å; Tl has 8 or 9 I at 3.25–4.24 Å; Hg has 1 I at 2.69–2.70 Å.
Volume 37.91 Å³/atom. Energy +4.5 meV/atom.

S18, with 36 atoms in the cell that was calculated:
P1; a 10.469, b 10.475, c 12.865, α 90.1, β 90.0, γ 103.1
Rb 0.244 0.253 0.001
Rb 0.748 0.748 0.501
Mg 0.003 0.001 0.752
Mg 0.001 0.004 0.248
Mg 0.485 0.502 0.751
Mg 0.488 0.502 0.247
Tl 0.891 0.398 0.268
Tl 0.101 0.606 0.726
Tl 0.606 0.107 0.265
Tl 0.391 0.890 0.730
Tl 0.285 0.207 0.499
Tl 0.756 0.261 0.604
Tl 0.745 0.251 0.889
Tl 0.244 0.748 0.133
Hg 0.825 0.675 0.002
Hg 0.666 0.829 0.002
I 0.106 0.899 0.587
I 0.224 0.440 0.245
I 0.752 0.555 0.751
I 0.898 0.106 0.413
I 0.500 0.014 0.502
I 0.502 0.995 0.000
I 0.053 0.268 0.756
I 0.113 0.901 0.915
I 0.939 0.739 0.251
I 0.988 0.508 0.000
I 0.551 0.766 0.254
I 0.436 0.234 0.757
I 0.267 0.062 0.245
I 0.386 0.604 0.585
I 0.593 0.387 0.089
I 0.736 0.946 0.747
I 0.378 0.602 0.915
I 0.592 0.397 0.411
I 0.897 0.117 0.088
I 0.979 0.503 0.501
Rb has 10 I at 3.73–4.23 Å; Mg has 4 I at 2.69–2.73 Å; Tl has 5 to 8 I at 3.24–3.86 Å (uncounted ones from 3.91); Hg has 1 I at 2.71 Å.
Volume 38.16 Å³/atom. Energy +4.7 meV/atom.

S19, with 36 atoms in the cell that was calculated:
P1; a 10.503, b 10.516, c 12.694, α 89.8, β 89.6, γ 76.8
Rb 0.740 0.241 0.508
Rb 0.250 0.722 0.511
Mg 0.992 0.990 0.773
Mg 0.994 0.985 0.258
Mg 0.495 0.478 0.785
Mg 0.447 0.432 0.155
Tl 0.595 0.867 0.278
Tl 0.387 0.080 0.750
Tl 0.881 0.584 0.283
Tl 0.096 0.378 0.753
Tl 0.775 0.225 0.019
Tl 0.731 0.719 0.605
Tl 0.740 0.736 0.894
Tl 0.251 0.231 0.392
Hg 0.312 0.819 0.019
Hg 0.148 0.671 0.016
I 0.092 0.106 0.932
I 0.559 0.208 0.254
I 0.435 0.740 0.762
I 0.891 0.881 0.425
I 0.998 0.480 0.515
I 0.992 0.499 0.012
I 0.499 0.990 0.516
I 0.488 0.970 0.014
I 0.257 0.923 0.273
I 0.726 0.050 0.779
I 0.229 0.535 0.265
I 0.759 0.423 0.775
I 0.941 0.249 0.256
I 0.393 0.376 0.618
I 0.614 0.579 0.097
I 0.047 0.726 0.758
I 0.390 0.359 0.947
I 0.598 0.586 0.422
I 0.872 0.894 0.096
I 0.098 0.089 0.603
Rb has 10 I at 3.69–4.25 Å; Mg has 4 I at 2.68–2.84 Å; Tl has 6 to 9 I at 3.21–4.08 Å (uncounted ones from 3.87); Hg has 1 I at 2.69–2.70 Å.
Volume 37.91 Å³/atom. Energy +4.7 meV/atom.

S20, with 36 atoms in the cell that was calculated:
P1; a 10.471, b 10.496, c 12.820, α 90.1, β 90.0, γ 104.7
Rb 0.262 0.242 0.496
Rb 0.258 0.738 0.105
Mg 0.009 0.993 0.237
Mg 0.010 0.995 0.748
Mg 0.514 0.486 0.238
Mg 0.518 0.489 0.748
Tl 0.619 0.100 0.251
Tl 0.404 0.887 0.731
Tl 0.116 0.595 0.730
Tl 0.905 0.384 0.255
Tl 0.264 0.240 0.991
Tl 0.735 0.771 0.497
Tl 0.257 0.738 0.399
Tl 0.766 0.248 0.617
Hg 0.688 0.823 0.991
Hg 0.834 0.659 0.990
I 0.919 0.110 0.078
I 0.457 0.223 0.750
I 0.567 0.753 0.250
I 0.107 0.887 0.581
I 0.025 0.479 0.493
I 0.992 0.493 0.988
I 0.512 0.991 0.493
I 0.526 0.985 0.991
I 0.745 0.936 0.735
I 0.279 0.050 0.239
I 0.782 0.564 0.723
I 0.245 0.426 0.234
I 0.078 0.261 0.753
I 0.619 0.391 0.406
I 0.393 0.579 0.906
I 0.951 0.726 0.256
I 0.604 0.369 0.077
I 0.415 0.596 0.584
I 0.130 0.901 0.905
I 0.905 0.092 0.404
Rb has 8 or 10 I at 3.53–4.16 Å; Mg has 4 I at 2.68–2.74 Å; Tl has 8 to 10 I at 3.33–4.36 Å; Hg has 1 I at 2.69–2.70 Å.
Volume 37.86 Å³/atom. Energy +4.8 meV/atom.

S21, with 36 atoms in the cell that was calculated:
P1; a 10.473, b 10.479, c 12.923, α 90.1, β 90.1, γ 105.0
Rb 0.882 0.352 0.744
Rb 0.268 0.237 0.500
Mg 0.008 0.985 0.752
Mg 0.010 0.987 0.239
Mg 0.518 0.505 0.754
Mg 0.521 0.506 0.241
Tl 0.127 0.598 0.262
Tl 0.410 0.894 0.266
Tl 0.763 0.243 0.111
Tl 0.804 0.704 0.504
Tl 0.758 0.749 0.992
Tl 0.288 0.762 0.601
Tl 0.270 0.749 0.882
Tl 0.763 0.237 0.401
Hg 0.188 0.319 0.996
Hg 0.344 0.167 0.994
I 0.913 0.078 0.581
I 0.789 0.561 0.236
I 0.249 0.439 0.743
I 0.115 0.885 0.402
I 0.508 0.004 0.494
I 0.508 0.006 0.998
I 0.949 0.716 0.759
I 0.902 0.083 0.916
I 0.072 0.255 0.254
I 0.025 0.483 0.000
I 0.462 0.238 0.249
I 0.575 0.772 0.755
I 0.743 0.934 0.236
I 0.612 0.399 0.588
I 0.420 0.618 0.083
I 0.276 0.047 0.747
I 0.629 0.412 0.919
I 0.416 0.601 0.407
I 0.106 0.870 0.081
I 0.009 0.500 0.496
Rb has 8 or 10 I at 3.61–4.34 Å; Mg has 4 I at 2.70–2.73 Å; Tl has 6 to 9 I at 3.23–4.21 Å (uncounted ones from 3.93); Hg has 1 I at 2.70–2.71 Å.
Volume 38.05 Å³/atom. Energy +4.9 meV/atom.

S27, with 36 atoms in the cell that was calculated:
C2; a 16.322, b 12.982, c 12.996, α 90.0, β 90.0, γ 90.0
Rb 2b 0.500 0.003 0.500
Rb 2b 0.500 0.503 0.500
Mg 4c 0.500 0.245 0.239
Mg 4c 0.500 0.761 0.239
Tl 4c 0.247 0.108 0.740
Tl 4c 0.248 0.897 0.260
Tl 4c 0.250 0.752 0.887
Tl 4c 0.750 0.753 0.400
Hg 4c 0.079 0.003 0.000
I 4c 0.610 0.247 0.085
I 4c 0.391 0.916 0.748
I 4c 0.103 0.096 0.252
I 4c 0.398 0.249 0.594
I 4c 0.756 0.003 0.500
I 4c 0.755 0.003 0.000
I 4c 0.103 0.909 0.748
I 4c 0.391 0.089 0.252
I 4c 0.398 0.757 0.406
I 4c 0.610 0.758 0.914
Rb has 10 I at 3.80–4.18 Å; Mg has 4 I at 2.68–2.73 Å; Tl has 8 I at 3.41–3.74 Å; Hg has 1 I at 2.71 Å.
Volume 38.25 Å³/atom. Energy +5.1 meV/atom.
By those neighbours, the Rb polyhedra share corners and edges with one another and form sheets; no two Mg share an anion; the Tl polyhedra share corners and faces with one another and form sheets; no two Hg share an anion. All the bonds between cations and anions together form a three-dimensional network.

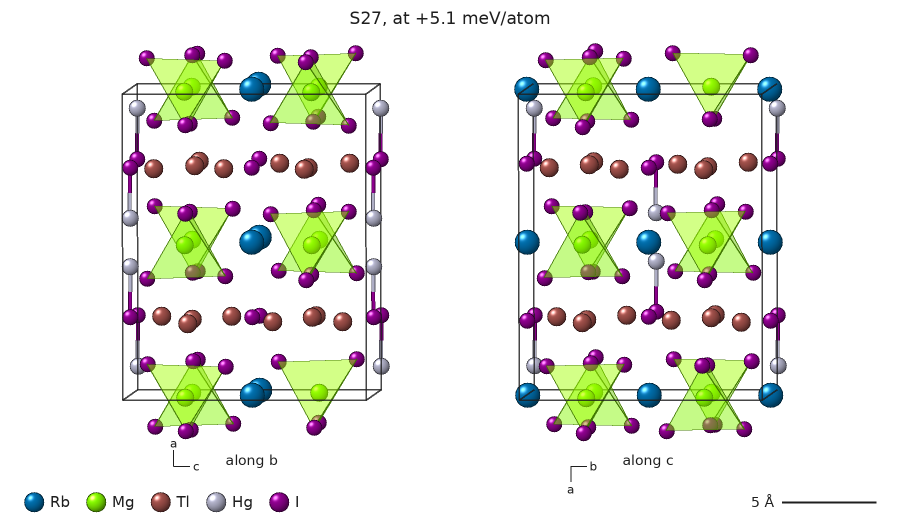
S27, at +5.1 meV/atom, seen along b (left) and along c (right), with its conventional cell outlined. Polyhedra are drawn round Mg, and the bonds of Rb and Tl are left out.

S118, with 36 atoms in the cell that was calculated:
C222; a 12.916, b 16.429, c 13.072, α 90.0, β 90.0, γ 90.0
Rb 2d 0.000 0.000 0.500
Rb 2b 0.500 0.000 0.000
Mg 8l 0.760 0.999 0.250
Tl 8l 0.394 0.753 0.772
Tl 4k 0.250 0.250 0.610
Tl 4k 0.250 0.750 0.101
Hg 4h 0.500 0.922 0.500
I 8l 0.754 0.897 0.089
I 8l 0.585 0.609 0.738
I 8l 0.406 0.897 0.249
I 4g 0.500 0.240 0.000
I 4h 0.500 0.242 0.500
I 8l 0.759 0.893 0.410
Rb has 10 I at 3.76–4.24 Å; Mg has 4 I at 2.70–2.72 Å; Tl has 8 I at 3.28–3.86 Å; Hg has 1 I at 2.69 Å.
Volume 38.52 Å³/atom. Energy +8.2 meV/atom.
By those neighbours, no two Rb share an anion; no two Mg share an anion; the Tl polyhedra share corners and faces with one another and form sheets; no two Hg share an anion. All the bonds between cations and anions together form a three-dimensional network.

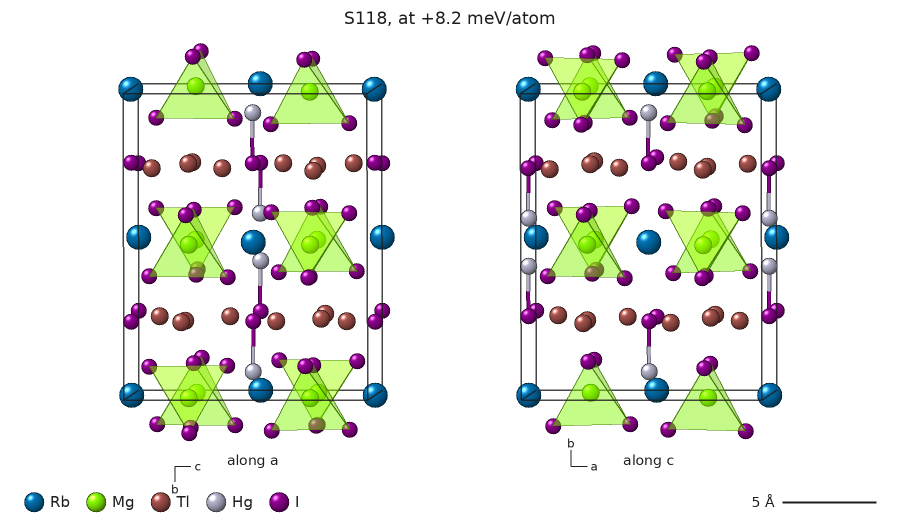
S118, at +8.2 meV/atom, seen along a (left) and along c (right), with its conventional cell outlined. Polyhedra are drawn round Mg, and the bonds of Rb and Tl are left out.

S135, with 36 atoms in the cell that was calculated:
C2; a 16.369, b 12.936, c 13.055, α 90.0, β 90.0, γ 90.0
Rb 2b 0.500 0.269 0.500
Rb 2a 0.500 0.270 0.000
Mg 4c 0.500 0.526 0.752
Mg 4c 0.501 0.013 0.752
Tl 4c 0.750 0.019 0.111
Tl 4c 0.747 0.164 0.729
Tl 4c 0.753 0.876 0.729
Tl 4c 0.250 0.021 0.601
Hg 4c 0.421 0.770 0.000
I 4c 0.893 0.013 0.911
I 4c 0.603 0.178 0.242
I 4c 0.391 0.857 0.750
I 4c 0.103 0.023 0.410
I 4c 0.763 0.770 0.500
I 4c 0.745 0.770 0.000
I 4c 0.391 0.682 0.250
I 4c 0.603 0.361 0.758
I 4c 0.603 0.016 0.590
I 4c 0.393 0.026 0.089
Rb has 10 I at 3.78–4.18 Å; Mg has 4 I at 2.69–2.73 Å; Tl has 8 I at 3.29–3.89 Å; Hg has 1 I at 2.72 Å.
Volume 38.40 Å³/atom. Energy +8.9 meV/atom.
By those neighbours, the Rb polyhedra share edges with one another and form chains; no two Mg share an anion; the Tl polyhedra share corners and faces with one another and form sheets; no two Hg share an anion. All the bonds between cations and anions together form a three-dimensional network.

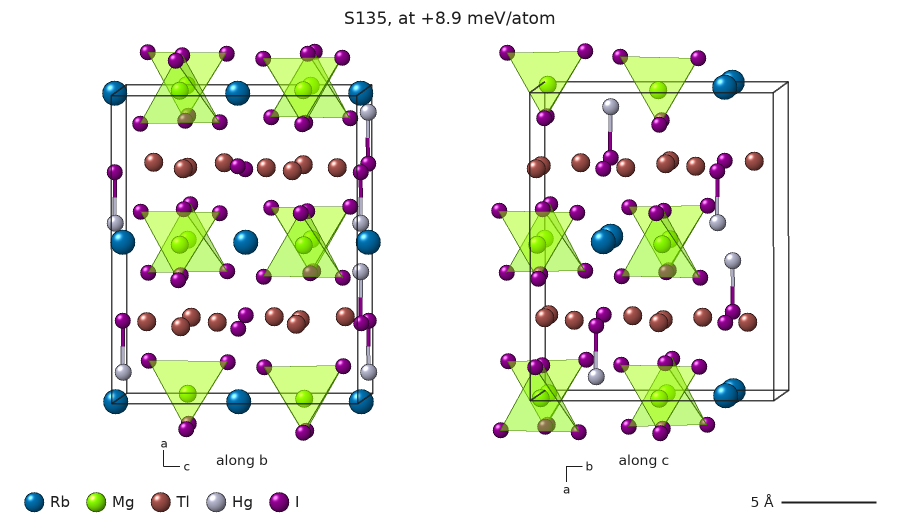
S135, at +8.9 meV/atom, seen along b (left) and along c (right), with its conventional cell outlined. Polyhedra are drawn round Mg, and the bonds of Rb and Tl are left out.

S253, with 36 atoms in the cell that was calculated:
Pm; a 10.321, b 13.419, c 10.334, α 90.0, β 103.4, γ 90.0
Rb 2c 0.865 0.743 0.193
Mg 1a 0.119 0.000 0.436
Mg 1a 0.606 0.000 0.923
Mg 1b 0.132 0.500 0.445
Mg 1b 0.612 0.500 0.931
Tl 2c 0.415 0.741 0.643
Tl 1b 0.986 0.500 0.794
Tl 1a 0.505 0.000 0.312
Tl 2c 0.385 0.639 0.197
Tl 2c 0.864 0.147 0.675
Hg 2c 0.222 0.096 0.034
I 1a 0.850 0.000 0.371
I 1b 0.344 0.500 0.875
I 2c 0.034 0.339 0.549
I 2c 0.513 0.165 0.024
I 1a 0.874 0.000 0.981
I 1b 0.404 0.500 0.494
I 2c 0.222 0.838 0.337
I 2c 0.721 0.657 0.829
I 1b 0.066 0.500 0.177
I 1a 0.552 0.000 0.654
I 1b 0.674 0.500 0.202
I 1a 0.168 0.000 0.701
I 2c 0.615 0.240 0.428
I 2c 0.103 0.731 0.945
Rb has 10 I at 3.82–4.10 Å; Mg has 4 I at 2.67–2.73 Å; Tl has 7 or 8 I at 3.37–4.03 Å; Hg has 2 I at 2.69–3.17 Å (uncounted ones from 3.25).
Volume 38.67 Å³/atom. Energy +12.2 meV/atom.
By those neighbours, the Rb polyhedra share edges with one another and form chains; no two Mg share an anion; the Tl polyhedra share corners and faces with one another and form a three-dimensional network; no two Hg share an anion. All the bonds between cations and anions together form a three-dimensional network.

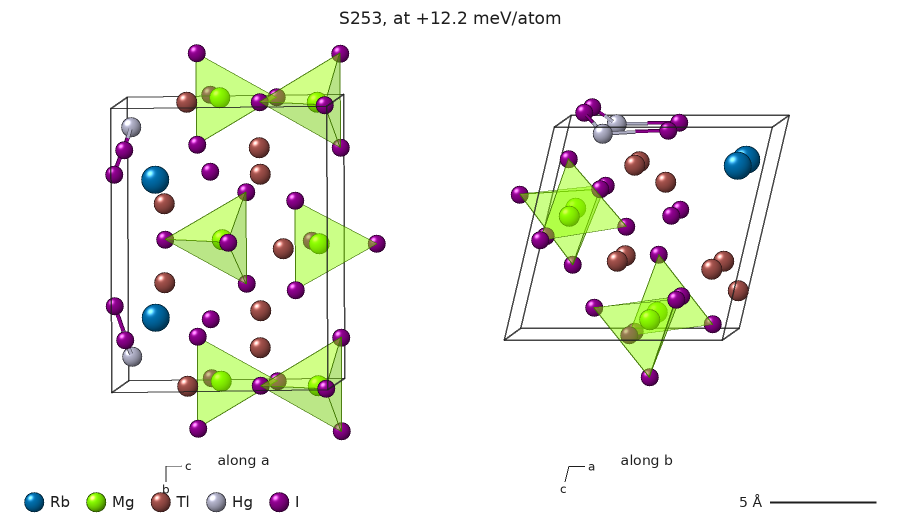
S253, at +12.2 meV/atom, seen along a (left) and along b (right), with its conventional cell outlined. Polyhedra are drawn round Mg, and the bonds of Rb and Tl are left out.

S378, with 36 atoms in the cell that was calculated:
P1; a 10.474, b 10.502, c 12.943, α 90.2, β 90.2, γ 101.9
Rb 0.242 0.251 0.007
Rb 0.246 0.256 0.493
Mg 0.989 0.992 0.252
Mg 0.985 0.988 0.757
Mg 0.513 0.516 0.253
Mg 0.510 0.516 0.756
Tl 0.602 0.119 0.734
Tl 0.372 0.878 0.262
Tl 0.897 0.385 0.733
Tl 0.797 0.704 0.488
Tl 0.762 0.737 0.022
Tl 0.728 0.227 0.400
Tl 0.751 0.248 0.120
Tl 0.237 0.737 0.606
Hg 0.354 0.847 0.884
Hg 0.157 0.658 0.903
I 0.097 0.897 0.418
I 0.567 0.781 0.745
I 0.444 0.251 0.251
I 0.884 0.095 0.593
I 0.001 0.497 0.505
I 0.993 0.468 0.001
I 0.723 0.936 0.249
I 0.095 0.888 0.091
I 0.249 0.060 0.747
I 0.494 0.036 0.006
I 0.247 0.441 0.745
I 0.778 0.554 0.248
I 0.930 0.724 0.752
I 0.421 0.623 0.421
I 0.616 0.411 0.915
I 0.043 0.254 0.253
I 0.420 0.628 0.090
I 0.613 0.407 0.593
I 0.873 0.085 0.917
I 0.484 0.019 0.503
Rb has 10 I at 3.75–4.15 Å; Mg has 4 I at 2.68–2.73 Å; Tl has 6 to 9 I at 3.28–4.19 Å (uncounted ones from 4.11); Hg has 1 or 3 I at 2.68–3.22 Å (uncounted ones from 3.25).
Volume 38.70 Å³/atom. Energy +15.0 meV/atom.
By those neighbours, the Rb polyhedra share edges with one another and form chains; no two Mg share an anion; the Tl polyhedra share corners, edges and faces with one another and form a three-dimensional network; no two Hg share an anion. All the bonds between cations and anions together form a three-dimensional network.

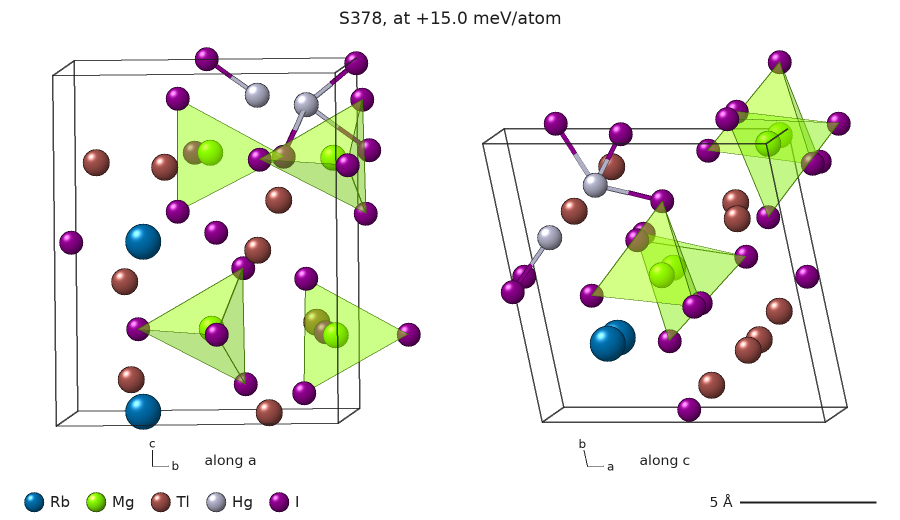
S378, at +15.0 meV/atom, seen along a (left) and along c (right), with its conventional cell outlined. Polyhedra are drawn round Mg, and the bonds of Rb and Tl are left out.

The lowest state's formation energy from the elements is -0.915 eV per atom. It lies at +25.0 meV/atom against the lowest mixture of the competing phases that were tried. At 0 K in this potential, RbMg2Tl4HgI10 is unstable against decomposition into MgI2, Tl4HgI6, Hg, MgTl4I6 and RbMgI3. In this potential, at 100, 200 and 300 K RbMg2Tl4HgI10 is unstable, and would split into Hg, MgI2, MgTl4I6, RbMgI3 and Tl4HgI6; at 450 K it is unstable, and would split into Hg, MgI2, MgTl4I6, Rb2MgI4 and Tl4HgI6; at 600 K it is unstable, and would split into MgI2, MgTl4I6, Rb2MgI4, Tl4HgI6 and Hg gas; at 750 and 900 K it is unstable, and would split into MgI2, Rb2MgI4, TlI, Hg gas and HgI2 gas.
